# The statistical mechanics of Mn5Co3F26

The nominal charges in Mn5Co3F26 are Mn +4, Co +2 and F -1. This works out the orderings within each of its polymorphs, which polymorph is lowest at each temperature, and whether it would split into other compounds. These energies come from a learned interatomic potential, not from DFT, and are for static structures at zero pressure. Heights are in meV per atom above the lowest state that the search found. A structure is given by its space group, its conventional cell in Å and degrees, and one atom of each site, with its Wyckoff position and fractional coordinates. Wave vectors and meshes refer to the primitive cell that was calculated, which isn't always the one printed. An atom's neighbours are those within 1.2 times the distance of its nearest, with each distance scaled by the two atoms' covalent radii, and any within the sum of those radii.

## Exchanges

The energy in eV to exchange two atoms and relax, from the cheapest to the dearest exchange tried:
In S1, in a cell of 34 atoms: Mn with Co, 0.01 to 0.84.
In S22, in a cell of 34 atoms: Mn with Co, -0.01 to 0.87.
In S37, in a cell of 34 atoms: Mn with Co, -0.01 to 0.83.

## Framework F1

Framework F1 was taken from state S1. In its cell of 34 atoms, Mn and Co share sites, which gives 56 arrangements. With the shared sites taken as alike it has space group C2/c, and 4 symmetry operations map the cell on itself. Symmetry leaves 14 distinct ones, and all were relaxed.

At 300 K, kT = 0.02585 eV. For F1, the 10 largest terms g exp(−ΔE/kT), with ΔE in eV for the cell of 34 atoms above its lowest ordering, and g the number of arrangements that an ordering stands for:
4 × exp(−0.0000/0.02585) = 4
4 × exp(−0.0019/0.02585) = 3.721
4 × exp(−0.0095/0.02585) = 2.775
4 × exp(−0.0119/0.02585) = 2.521
4 × exp(−0.0125/0.02585) = 2.462
4 × exp(−0.0229/0.02585) = 1.646
4 × exp(−0.0490/0.02585) = 0.6012
4 × exp(−0.0542/0.02585) = 0.4922
4 × exp(−0.0960/0.02585) = 0.09764
4 × exp(−0.1228/0.02585) = 0.03464
The other 4 orderings add 0.02403.
Z = 18.38, so F = −kT ln Z = -0.0753 eV for the cell, or -2.21 meV/atom. The mean ΔE is 0.0111 eV, so S = ln Z + ⟨ΔE⟩/kT = 2.911 + 0.431 = 3.342 k for the cell, against ln 56 = 4.025 k for a random arrangement.

At 900 K, kT = 0.07756 eV. For F1, the 10 largest terms g exp(−ΔE/kT), with ΔE in eV for the cell of 34 atoms above its lowest ordering, and g the number of arrangements that an ordering stands for:
4 × exp(−0.0000/0.07756) = 4
4 × exp(−0.0019/0.07756) = 3.905
4 × exp(−0.0095/0.07756) = 3.541
4 × exp(−0.0119/0.07756) = 3.43
4 × exp(−0.0125/0.07756) = 3.403
4 × exp(−0.0229/0.07756) = 2.975
4 × exp(−0.0490/0.07756) = 2.127
4 × exp(−0.0542/0.07756) = 1.99
4 × exp(−0.0960/0.07756) = 1.16
4 × exp(−0.1228/0.07756) = 0.8214
The other 4 orderings add 0.7274.
Z = 28.08, so F = −kT ln Z = -0.2586 eV for the cell, or -7.61 meV/atom. The mean ΔE is 0.0254 eV, so S = ln Z + ⟨ΔE⟩/kT = 3.335 + 0.327 = 3.662 k for the cell, against ln 56 = 4.025 k for a random arrangement.

For F1 against temperature: the mean energy and the free energy of the arrangements (meV/atom above the lowest state, without vibrations), their entropy and heat capacity (k per atom), the lowest ordering's share, and the Warren–Cowley parameters of nearest shared sites (Mn-Co), which are negative where unlike neighbours are commoner than by chance. Where the atoms' sizes differ much, that shell can miss the longer bonds, and since the parameters are normalised by the overall composition they can then pass their usual bounds. An ordering's symmetry copies count as arrangements here. A random arrangement's entropy is 0.118 k per atom.
100 K: E +0.1, F -0.6, S 0.086, C 0.014, lowest 37%, α -0.43
200 K: E +0.2, F -1.4, S 0.094, C 0.011, lowest 26%, α -0.35
300 K: E +0.3, F -2.2, S 0.098, C 0.010, lowest 22%, α -0.32
450 K: E +0.5, F -3.5, S 0.102, C 0.010, lowest 18%, α -0.30
600 K: E +0.6, F -4.9, S 0.105, C 0.008, lowest 16%, α -0.30
750 K: E +0.7, F -6.2, S 0.107, C 0.007, lowest 15%, α -0.29
900 K: E +0.7, F -7.6, S 0.108, C 0.006, lowest 14%, α -0.29
1050 K: E +0.8, F -9.0, S 0.108, C 0.005, lowest 14%, α -0.28
1200 K: E +0.9, F -10.4, S 0.109, C 0.004, lowest 13%, α -0.28
1500 K: E +1.0, F -13.2, S 0.110, C 0.003, lowest 12%, α -0.28
1800 K: E +1.0, F -16.1, S 0.110, C 0.003, lowest 12%, α -0.28

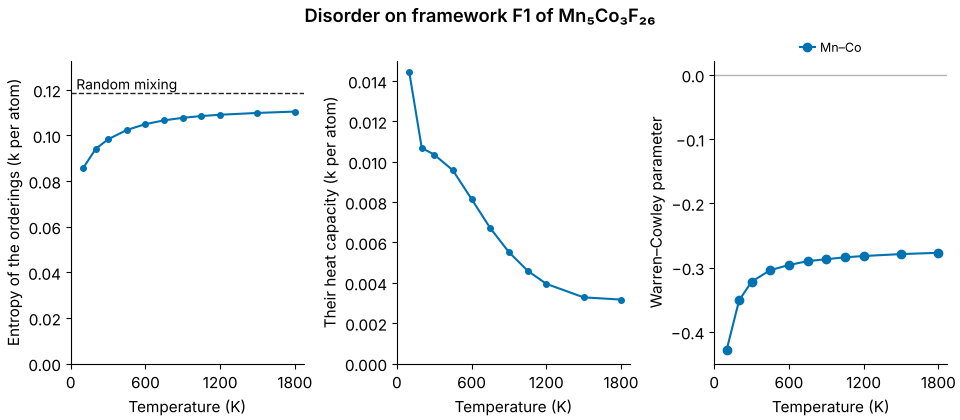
The orderings of framework F1 in equilibrium, without vibrations. Their entropy is 0.098 k per atom at 300 K and 0.108 at 900 K, against 0.118 for random mixing. A negative Warren–Cowley parameter means that unlike neighbours are commoner than by chance.

The lowest ordering of F1:
P1; a 5.015, b 5.222, c 15.564, α 93.9, β 98.9, γ 90.5
Mn 0.419 0.676 0.750
Mn 0.541 0.643 0.985
Mn 0.919 0.176 0.751
Mn 0.148 0.128 0.216
Mn 0.793 0.198 0.519
Co 0.299 0.698 0.514
Co 0.660 0.628 0.222
Co 0.041 0.142 0.984
F 0.101 0.480 0.783
F 0.953 0.832 0.184
F 0.566 0.374 0.720
F 0.455 0.946 0.241
F 0.520 0.017 0.553
F 0.494 0.627 0.101
F 0.596 0.655 0.869
F 0.964 0.900 0.497
F 0.355 0.701 0.409
F 0.351 0.339 0.956
F 0.730 0.948 0.012
F 0.251 0.697 0.633
F 0.632 0.494 0.550
F 0.889 0.443 0.012
F 0.845 0.311 0.184
F 0.084 0.128 0.321
F 0.274 0.977 0.781
F 0.980 0.202 0.636
F 0.817 0.628 0.327
F 0.223 0.128 0.102
F 0.855 0.154 0.865
F 0.080 0.378 0.494
F 0.631 0.194 0.415
F 0.743 0.870 0.720
F 0.342 0.426 0.240
F 0.194 0.844 0.954
Mn has 6 F at 1.70–2.07 Å; Co has 6 F at 1.70–2.01 Å.
Volume 11.81 Å³/atom. Energy 0.0 meV/atom.

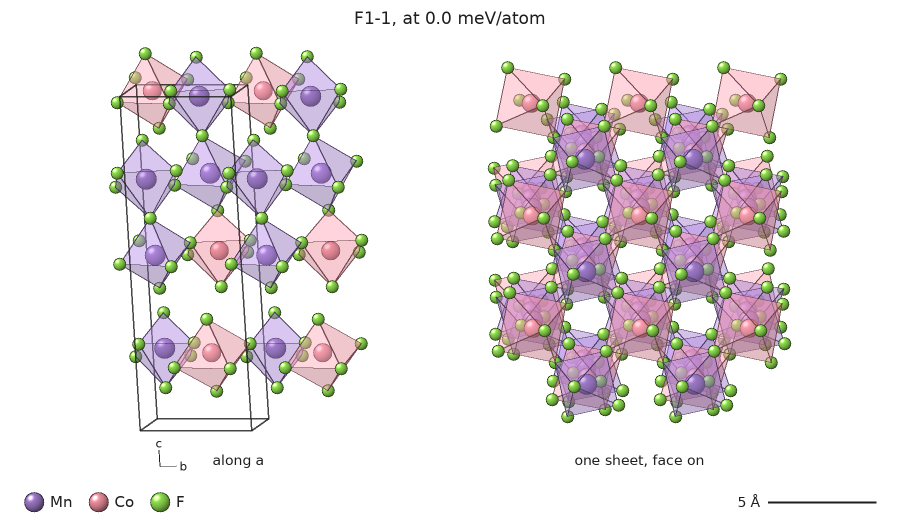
F1-1, at 0.0 meV/atom, seen along a (left) and as one sheet, face on (right), with its conventional cell outlined. Polyhedra are drawn round Mn and Co.

The special quasirandom structure of F1, relaxed:
P1; a 5.004, b 5.233, c 15.583, α 93.7, β 99.2, γ 90.0
Mn 0.664 0.330 0.250
Mn 0.163 0.830 0.249
Mn 0.282 0.802 0.483
Mn 0.789 0.302 0.482
Mn 0.444 0.368 0.783
Co 0.547 0.359 0.016
Co 0.933 0.869 0.778
Co 0.047 0.859 0.015
F 0.310 0.528 0.218
F 0.749 0.186 0.817
F 0.841 0.633 0.282
F 0.251 0.071 0.759
F 0.946 0.005 0.450
F 0.371 0.365 0.898
F 0.727 0.356 0.135
F 0.503 0.123 0.507
F 0.956 0.299 0.586
F 0.374 0.659 0.043
F 0.719 0.058 0.990
F 0.601 0.304 0.366
F 0.062 0.481 0.448
F 0.849 0.558 0.990
F 0.636 0.663 0.815
F 0.774 0.871 0.673
F 0.486 0.028 0.219
F 0.338 0.804 0.366
F 0.507 0.370 0.679
F 0.098 0.866 0.897
F 0.988 0.855 0.135
F 0.621 0.598 0.505
F 0.230 0.799 0.589
F 0.018 0.132 0.281
F 0.134 0.549 0.758
F 0.248 0.159 0.044
Mn has 6 F at 1.70–2.06 Å; Co has 6 F at 1.70–2.01 Å.
Volume 11.82 Å³/atom. Energy +0.6 meV/atom.

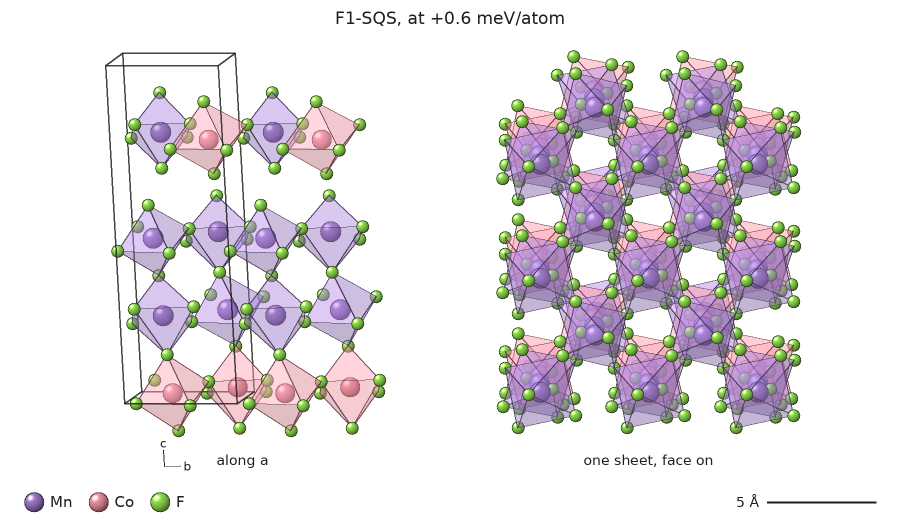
F1-SQS, at +0.6 meV/atom, seen along a (left) and as one sheet, face on (right), with its conventional cell outlined. Polyhedra are drawn round Mn and Co.

## Framework F2

Framework F2 was taken from state S22. In its cell of 34 atoms, Mn and Co share sites, which gives 56 arrangements. With the shared sites taken as alike it has space group Cc, and 2 symmetry operations map the cell on itself. Symmetry leaves 28 distinct ones, and all were relaxed.

At 300 K, kT = 0.02585 eV. For F2, the 10 largest terms g exp(−ΔE/kT), with ΔE in eV for the cell of 34 atoms above its lowest ordering, and g the number of arrangements that an ordering stands for:
2 × exp(−0.0000/0.02585) = 2
2 × exp(−0.0021/0.02585) = 1.843
2 × exp(−0.0031/0.02585) = 1.774
2 × exp(−0.0067/0.02585) = 1.541
2 × exp(−0.0069/0.02585) = 1.533
2 × exp(−0.0076/0.02585) = 1.488
2 × exp(−0.0085/0.02585) = 1.44
2 × exp(−0.0086/0.02585) = 1.436
2 × exp(−0.0135/0.02585) = 1.185
2 × exp(−0.0150/0.02585) = 1.121
The other 18 orderings add 2.718.
Z = 18.08, so F = −kT ln Z = -0.0748 eV for the cell, or -2.20 meV/atom. The mean ΔE is 0.0112 eV, so S = ln Z + ⟨ΔE⟩/kT = 2.895 + 0.433 = 3.328 k for the cell, against ln 56 = 4.025 k for a random arrangement.

At 900 K, kT = 0.07756 eV. For F2, the 10 largest terms g exp(−ΔE/kT), with ΔE in eV for the cell of 34 atoms above its lowest ordering, and g the number of arrangements that an ordering stands for:
2 × exp(−0.0000/0.07756) = 2
2 × exp(−0.0021/0.07756) = 1.946
2 × exp(−0.0031/0.07756) = 1.922
2 × exp(−0.0067/0.07756) = 1.834
2 × exp(−0.0069/0.07756) = 1.831
2 × exp(−0.0076/0.07756) = 1.812
2 × exp(−0.0085/0.07756) = 1.792
2 × exp(−0.0086/0.07756) = 1.791
2 × exp(−0.0135/0.07756) = 1.68
2 × exp(−0.0150/0.07756) = 1.649
The other 18 orderings add 9.821.
Z = 28.08, so F = −kT ln Z = -0.2586 eV for the cell, or -7.61 meV/atom. The mean ΔE is 0.0265 eV, so S = ln Z + ⟨ΔE⟩/kT = 3.335 + 0.342 = 3.677 k for the cell, against ln 56 = 4.025 k for a random arrangement.

For F2 against temperature: the mean energy and the free energy of the arrangements (meV/atom above the lowest state, without vibrations), their entropy and heat capacity (k per atom), the lowest ordering's share, and the Warren–Cowley parameters of nearest shared sites (Mn-Co), which are negative where unlike neighbours are commoner than by chance. Where the atoms' sizes differ much, that shell can miss the longer bonds, and since the parameters are normalised by the overall composition they can then pass their usual bounds. An ordering's symmetry copies count as arrangements here. A random arrangement's entropy is 0.118 k per atom.
100 K: E +2.8, F +2.1, S 0.088, C 0.010, lowest 19%, α -0.32
200 K: E +2.9, F +1.3, S 0.094, C 0.009, lowest 13%, α -0.29
300 K: E +3.0, F +0.5, S 0.098, C 0.011, lowest 11%, α -0.28
450 K: E +3.1, F -0.8, S 0.102, C 0.011, lowest 9.3%, α -0.27
600 K: E +3.3, F -2.2, S 0.105, C 0.009, lowest 8.3%, α -0.27
750 K: E +3.4, F -3.6, S 0.107, C 0.007, lowest 7.6%, α -0.27
900 K: E +3.4, F -5.0, S 0.108, C 0.005, lowest 7.1%, α -0.27
1050 K: E +3.5, F -6.4, S 0.109, C 0.004, lowest 6.8%, α -0.27
1200 K: E +3.5, F -7.8, S 0.109, C 0.004, lowest 6.5%, α -0.27
1500 K: E +3.6, F -10.6, S 0.110, C 0.003, lowest 6.1%, α -0.27
1800 K: E +3.7, F -13.5, S 0.111, C 0.003, lowest 5.8%, α -0.27

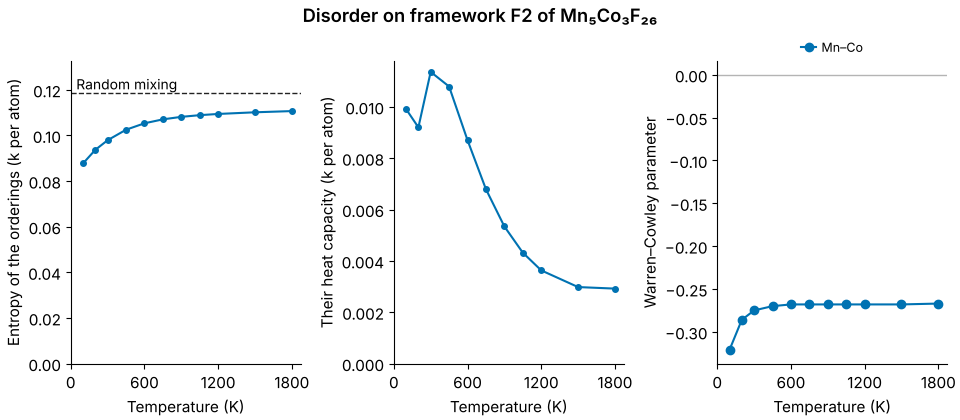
The orderings of framework F2 in equilibrium, without vibrations. Their entropy is 0.098 k per atom at 300 K and 0.108 at 900 K, against 0.118 for random mixing. A negative Warren–Cowley parameter means that unlike neighbours are commoner than by chance.

The lowest ordering of F2:
P1; a 5.070, b 5.221, c 15.626, α 88.9, β 81.0, γ 89.7
Mn 0.580 0.360 0.750
Mn 0.458 0.357 0.986
Mn 0.080 0.861 0.751
Mn 0.204 0.813 0.519
Mn 0.849 0.831 0.220
Co 0.338 0.332 0.225
Co 0.698 0.312 0.514
Co 0.959 0.856 0.986
F 0.899 0.562 0.778
F 0.045 0.119 0.191
F 0.430 0.658 0.722
F 0.544 0.019 0.242
F 0.474 0.000 0.550
F 0.493 0.319 0.104
F 0.417 0.395 0.869
F 0.030 0.106 0.497
F 0.649 0.298 0.409
F 0.801 0.565 0.959
F 0.116 0.149 0.010
F 0.741 0.324 0.633
F 0.369 0.523 0.549
F 0.269 0.654 0.010
F 0.150 0.641 0.189
F 0.902 0.841 0.325
F 0.729 0.063 0.779
F 0.025 0.827 0.635
F 0.189 0.348 0.330
F 0.788 0.818 0.104
F 0.131 0.894 0.865
F 0.921 0.627 0.497
F 0.360 0.799 0.414
F 0.258 0.160 0.723
F 0.654 0.538 0.240
F 0.650 0.061 0.961
Mn has 6 F at 1.70–2.06 Å; Co has 6 F at 1.70–2.01 Å.
Volume 12.01 Å³/atom. Energy +2.7 meV/atom.

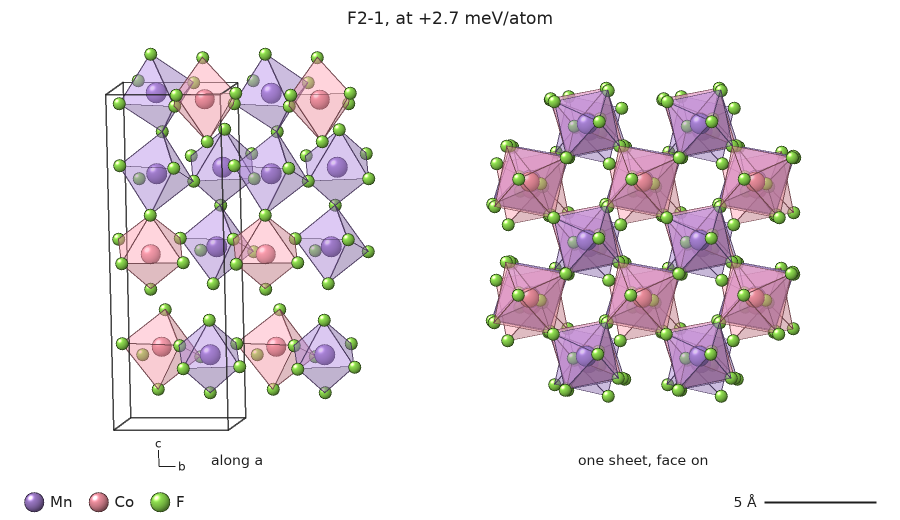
F2-1, at +2.7 meV/atom, seen along a (left) and as one sheet, face on (right), with its conventional cell outlined. Polyhedra are drawn round Mn and Co.

The special quasirandom structure of F2, relaxed:
P1; a 5.050, b 5.236, c 15.801, α 89.6, β 81.0, γ 89.6
Mn 0.584 0.359 0.752
Mn 0.470 0.347 0.986
Mn 0.080 0.859 0.753
Mn 0.341 0.334 0.220
Mn 0.848 0.835 0.221
Co 0.214 0.820 0.507
Co 0.686 0.321 0.509
Co 0.967 0.847 0.987
F 0.889 0.568 0.781
F 0.072 0.146 0.187
F 0.390 0.675 0.729
F 0.515 0.043 0.240
F 0.475 0.028 0.550
F 0.517 0.314 0.102
F 0.428 0.381 0.867
F 0.004 0.122 0.505
F 0.643 0.306 0.404
F 0.809 0.556 0.959
F 0.130 0.141 0.008
F 0.736 0.336 0.645
F 0.380 0.530 0.552
F 0.279 0.643 0.009
F 0.178 0.622 0.188
F 0.897 0.849 0.325
F 0.773 0.046 0.783
F 0.022 0.840 0.648
F 0.182 0.352 0.322
F 0.802 0.816 0.104
F 0.139 0.879 0.866
F 0.899 0.623 0.506
F 0.360 0.799 0.402
F 0.269 0.153 0.731
F 0.625 0.519 0.240
F 0.660 0.052 0.961
Mn has 6 F at 1.69–2.03 Å; Co has 5 or 6 F at 1.71–1.98 Å.
Volume 12.14 Å³/atom. Energy +28.4 meV/atom.

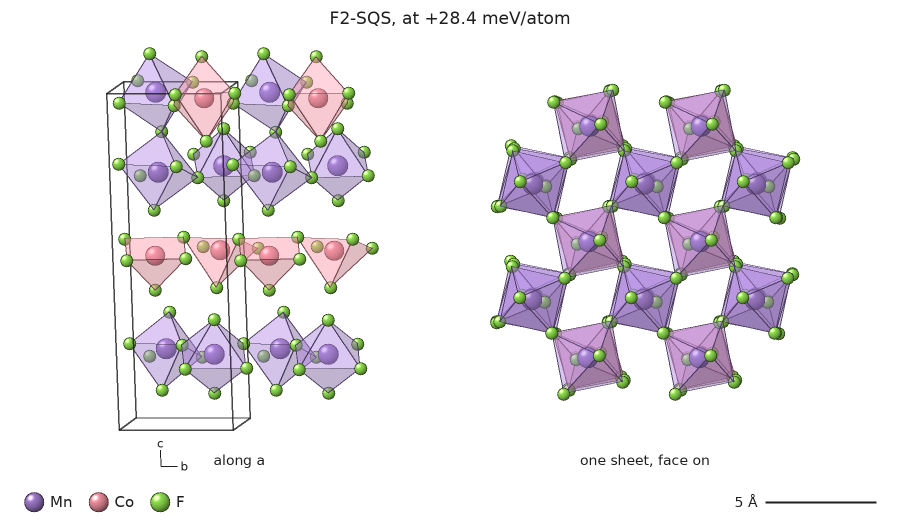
F2-SQS, at +28.4 meV/atom, seen along a (left) and as one sheet, face on (right), with its conventional cell outlined. Polyhedra are drawn round Mn and Co.

## Framework F3

Framework F3 was taken from state S37. In its cell of 34 atoms, Mn and Co share sites, which gives 56 arrangements. With the shared sites taken as alike it has space group Pc, and 2 symmetry operations map the cell on itself. Symmetry leaves 28 distinct ones, and all were relaxed.

At 300 K, kT = 0.02585 eV. For F3, the 10 largest terms g exp(−ΔE/kT), with ΔE in eV for the cell of 34 atoms above its lowest ordering, and g the number of arrangements that an ordering stands for:
2 × exp(−0.0000/0.02585) = 2
2 × exp(−0.0002/0.02585) = 1.982
2 × exp(−0.0065/0.02585) = 1.556
2 × exp(−0.0081/0.02585) = 1.464
2 × exp(−0.0129/0.02585) = 1.217
2 × exp(−0.0176/0.02585) = 1.011
2 × exp(−0.0283/0.02585) = 0.6696
2 × exp(−0.0312/0.02585) = 0.5988
2 × exp(−0.0326/0.02585) = 0.5673
2 × exp(−0.0346/0.02585) = 0.525
The other 18 orderings add 1.788.
Z = 13.38, so F = −kT ln Z = -0.0670 eV for the cell, or -1.97 meV/atom. The mean ΔE is 0.0175 eV, so S = ln Z + ⟨ΔE⟩/kT = 2.594 + 0.677 = 3.271 k for the cell, against ln 56 = 4.025 k for a random arrangement.

At 900 K, kT = 0.07756 eV. For F3, the 10 largest terms g exp(−ΔE/kT), with ΔE in eV for the cell of 34 atoms above its lowest ordering, and g the number of arrangements that an ordering stands for:
2 × exp(−0.0000/0.07756) = 2
2 × exp(−0.0002/0.07756) = 1.994
2 × exp(−0.0065/0.07756) = 1.839
2 × exp(−0.0081/0.07756) = 1.803
2 × exp(−0.0129/0.07756) = 1.695
2 × exp(−0.0176/0.07756) = 1.593
2 × exp(−0.0283/0.07756) = 1.389
2 × exp(−0.0312/0.07756) = 1.338
2 × exp(−0.0326/0.07756) = 1.314
2 × exp(−0.0346/0.07756) = 1.281
The other 18 orderings add 9.255.
Z = 25.5, so F = −kT ln Z = -0.2512 eV for the cell, or -7.39 meV/atom. The mean ΔE is 0.0351 eV, so S = ln Z + ⟨ΔE⟩/kT = 3.239 + 0.452 = 3.691 k for the cell, against ln 56 = 4.025 k for a random arrangement.

For F3 against temperature: the mean energy and the free energy of the arrangements (meV/atom above the lowest state, without vibrations), their entropy and heat capacity (k per atom), the lowest ordering's share, and the Warren–Cowley parameters of nearest shared sites (Mn-Co), which are negative where unlike neighbours are commoner than by chance. Where the atoms' sizes differ much, that shell can miss the longer bonds, and since the parameters are normalised by the overall composition they can then pass their usual bounds. An ordering's symmetry copies count as arrangements here. A random arrangement's entropy is 0.118 k per atom.
100 K: E +6.3, F +5.7, S 0.072, C 0.023, lowest 30%, α -0.05
200 K: E +6.5, F +5.0, S 0.088, C 0.022, lowest 20%, α -0.16
300 K: E +6.7, F +4.2, S 0.096, C 0.019, lowest 15%, α -0.21
450 K: E +6.9, F +2.9, S 0.103, C 0.013, lowest 11%, α -0.23
600 K: E +7.0, F +1.5, S 0.106, C 0.009, lowest 10%, α -0.24
750 K: E +7.1, F +0.2, S 0.108, C 0.007, lowest 8.6%, α -0.25
900 K: E +7.2, F -1.2, S 0.109, C 0.005, lowest 7.8%, α -0.25
1050 K: E +7.2, F -2.6, S 0.109, C 0.004, lowest 7.3%, α -0.26
1200 K: E +7.3, F -4.1, S 0.110, C 0.003, lowest 7.0%, α -0.26
1500 K: E +7.4, F -6.9, S 0.110, C 0.003, lowest 6.5%, α -0.26
1800 K: E +7.4, F -9.8, S 0.111, C 0.003, lowest 6.1%, α -0.26

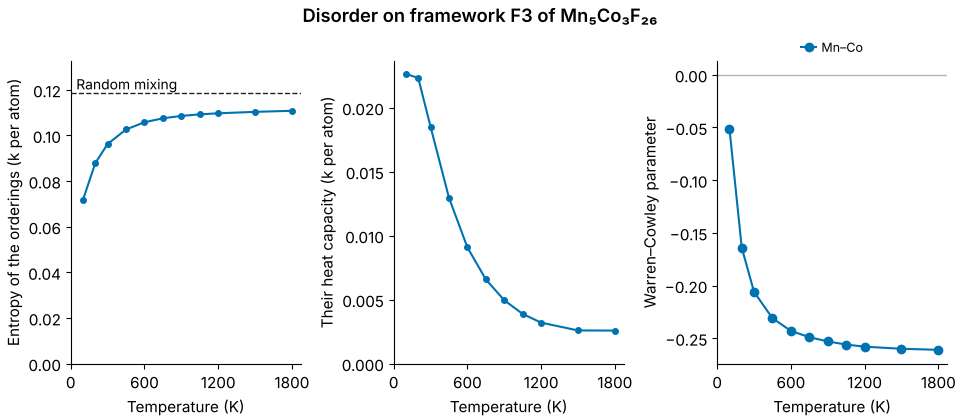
The orderings of framework F3 in equilibrium, without vibrations. Their entropy is 0.096 k per atom at 300 K and 0.109 at 900 K, against 0.118 for random mixing. A negative Warren–Cowley parameter means that unlike neighbours are commoner than by chance.

The lowest ordering of F3:
P1; a 5.003, b 5.252, c 16.498, α 81.0, β 89.6, γ 89.9
Mn 0.342 0.649 0.758
Mn 0.338 0.688 0.539
Mn 0.843 0.150 0.757
Mn 0.327 0.494 0.202
Mn 0.833 0.993 0.203
Co 0.847 0.189 0.535
Co 0.839 0.104 0.979
Co 0.339 0.604 0.979
F 0.505 0.339 0.787
F 0.626 0.302 0.224
F 0.678 0.840 0.786
F 0.504 0.777 0.223
F 0.048 0.861 0.570
F 0.729 0.072 0.092
F 0.955 0.139 0.866
F 0.160 0.385 0.569
F 0.230 0.715 0.441
F 0.224 0.640 0.867
F 0.449 0.572 0.092
F 0.463 0.656 0.649
F 0.519 0.991 0.518
F 0.039 0.786 0.002
F 0.153 0.218 0.173
F 0.217 0.424 0.300
F 0.005 0.460 0.729
F 0.736 0.157 0.647
F 0.925 0.920 0.303
F 0.541 0.923 0.955
F 0.138 0.286 0.002
F 0.637 0.514 0.517
F 0.949 0.215 0.436
F 0.181 0.959 0.729
F 0.035 0.694 0.172
F 0.638 0.423 0.954
Mn has 6 F at 1.70–2.06 Å; Co has 6 F at 1.70–2.00 Å.
Volume 12.59 Å³/atom. Energy +6.1 meV/atom.

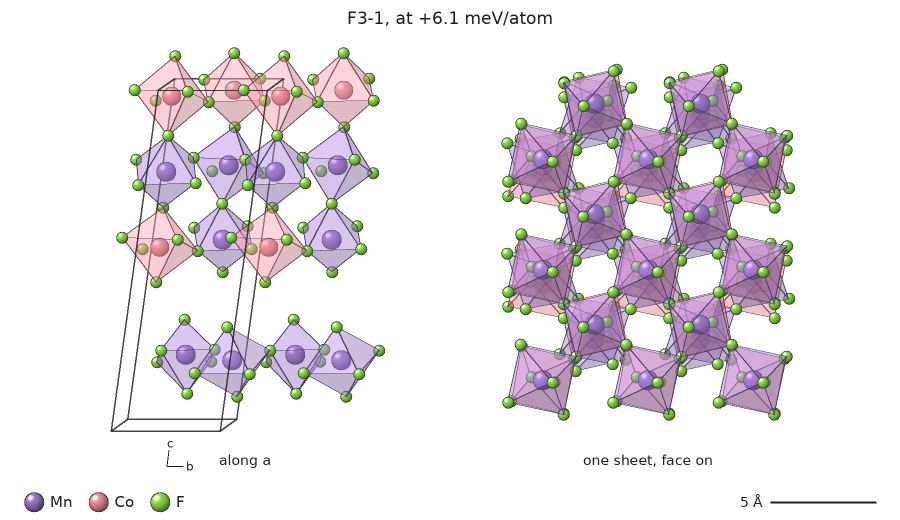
F3-1, at +6.1 meV/atom, seen along a (left) and as one sheet, face on (right), with its conventional cell outlined. Polyhedra are drawn round Mn and Co.

The special quasirandom structure of F3, relaxed:
P1; a 4.976, b 5.279, c 16.438, α 98.5, β 90.1, γ 90.4
Mn 0.672 0.304 0.537
Mn 0.661 0.505 0.202
Mn 0.165 0.804 0.535
Mn 0.157 0.901 0.979
Mn 0.155 0.006 0.203
Co 0.664 0.349 0.758
Co 0.164 0.850 0.757
Co 0.658 0.401 0.979
F 0.473 0.654 0.783
F 0.363 0.699 0.225
F 0.351 0.154 0.784
F 0.482 0.223 0.225
F 0.962 0.132 0.568
F 0.264 0.932 0.091
F 0.045 0.874 0.870
F 0.848 0.607 0.568
F 0.787 0.285 0.439
F 0.783 0.373 0.868
F 0.538 0.430 0.093
F 0.543 0.325 0.646
F 0.491 0.002 0.513
F 0.955 0.235 0.006
F 0.839 0.780 0.173
F 0.772 0.574 0.301
F 0.975 0.545 0.732
F 0.282 0.830 0.646
F 0.059 0.072 0.303
F 0.462 0.073 0.955
F 0.853 0.729 0.004
F 0.375 0.477 0.513
F 0.062 0.778 0.436
F 0.852 0.043 0.732
F 0.953 0.305 0.173
F 0.359 0.566 0.954
Mn has 6 F at 1.70–2.03 Å; Co has 6 F at 1.81–1.97 Å.
Volume 12.56 Å³/atom. Energy +8.7 meV/atom.

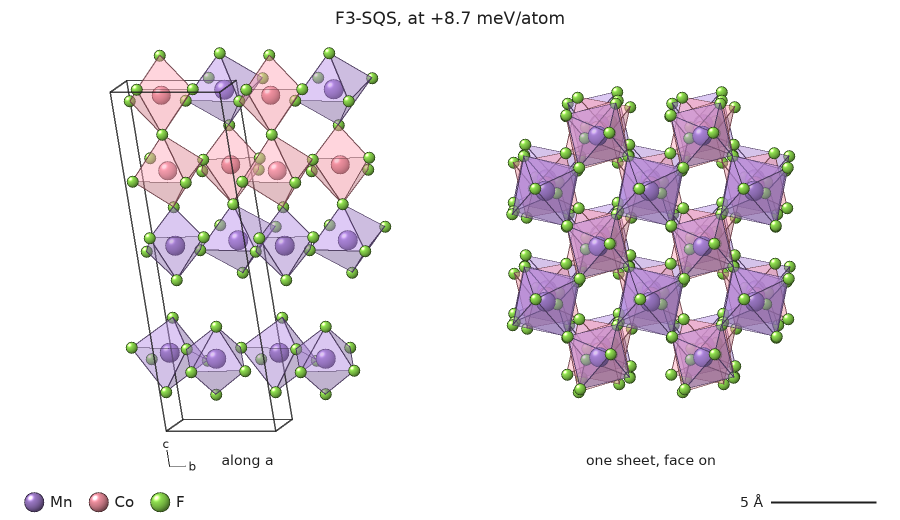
F3-SQS, at +8.7 meV/atom, seen along a (left) and as one sheet, face on (right), with its conventional cell outlined. Polyhedra are drawn round Mn and Co.

## Competing phases

69 phases of these elements were relaxed in the same potential. They are known or predicted structures, some with an element swapped. The lowest mixture of them with the composition Mn5Co3F26, by shares of the atoms, with formation energies in eV per atom:
0.2941 of MnF4 (I41/a), -2.2655
0.7059 of MnCoF6 (R-3), -2.3668
The mixture's formation energy is -2.3370 and that of the lowest state of Mn5Co3F26 is -2.3305 eV per atom, so the crystal lies 6.5 meV/atom above the mixture at 0 K, without zero-point energy. At 0 K in this potential, Mn5Co3F26 is unstable against decomposition into MnF4 and MnCoF6. A competing phase that the list lacks would raise that height.

Other phases, with the space group that each started in, its formation energy in eV per atom and its height in meV per atom above that mixture's plane, which isn't unique, as the mixture has fewer phases than elements:
MnF3 (P-1) -2.676, 0
MnF3 (Pnma) -2.671, +4
MnF4 (C2/c) -2.253, +12
MnF4 (P21/c) -2.249, +16
Mn2F7 (P21) -2.427, +21
Mn2F7 (P21) -2.426, +22
CoF3 (R-3c) -2.035, +23
MnF3 (P4/mbm) -2.640, +35
MnF4 (P42/mnm) -2.230, +36
Mn2F7 (Imma) -2.409, +39
Mn2F7 (C2/c) -2.401, +47
CoF3 (P321) -2.006, +52
Co2F5 (Fdd2) -2.096, +167
Mn2F5 (P-1) -2.800, +169
Co2F7 (P21) -1.721, +178
Mn2F5 (C2/c) -2.770, +198
Co2F7 (C2/c) -1.699, +200
CoF2 (P42/mnm) -2.324, +212
CoF2 (Pbcn) -2.311, +225
MnF5 (Pbcm) -1.766, +226
MnF5 (P21) -1.759, +233
Co2F7 (P-1) -1.659, +239
MnF5 (Pnma) -1.753, +239
Mn2F5 (C2/c) -2.725, +244
MnF5 (Cmce) -1.739, +253
Mn3F7 (C2) -2.830, +256
MnCo2F6 (P42/mnm) -2.533, +277
CoF4 (Fdd2) -1.485, +286
CoF2 (P4/nbm) -2.244, +291
CoF4 (I41/a) -1.478, +293
CoF4 (Fdd2) -1.477, +295
Mn7F16 (R-3) -2.825, +297
MnCoF4 (P21/c) -2.640, +308
Mn2CoF6 (P42/mnm) -2.746, +338
CoF6 (C2/c) -1.047, +397
MnF2 (P42/mnm) -2.962, +398
MnF2 (Pbcn) -2.960, +400
CoF5 (Pnma) -1.163, +417
MnF2 (P4/nbm) -2.926, +434
MnF6 (R-3) -1.345, +452
MnF6 (Pnma) -1.345, +452
MnF6 (Im-3m) -1.315, +481
CoF6 (Pnma) -0.859, +584
CoF6 (Im-3m) -0.839, +605
F2 (C2/c) 0.000, +625
F2 (Cmce) 0.001, +625
F2 (C2/m) 0.002, +626
F2 (C2/m) 0.002, +627
Co (P-3m1) 0.000, +6358
Co (P63/mmc) 0.000, +6358
Co (P63/mmc) 0.003, +6361
Co (Fm-3m) 0.009, +6367
MnCo8 (I4/mmm) 0.018, +6650
MnCo (Pm-3m) -0.096, +7497
Mn9Co7 (Pm-3m) -0.093, +7654
Mn4Co3 (R-3) -0.092, +7678
Mn5Co2 (C2/c) 0.036, +8159
Mn3Co (P4/mmm) -0.022, +8189
Mn13Co3 (P4/mmm) -0.003, +8363
Mn5Co (Cmmm) 0.028, +8445
Mn7Co (Im-3m) 0.027, +8547
Mn (I-43m) 0.000, +8829
Mn (P4132) 0.033, +8861
Mn (Fm-3m) 0.045, +8874

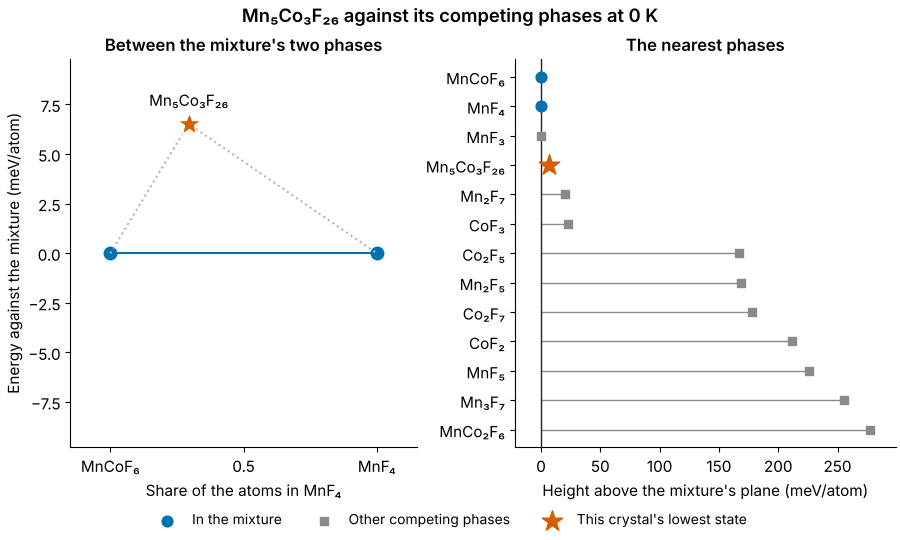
At 0 K the lowest state of Mn5Co3F26 lies 6.5 meV/atom above the lowest mixture of the competing phases that were tried, which by shares of the atoms is 71% MnCoF6 and 29% MnF4. On the right, the lowest form of each nearby phase is set against a plane through the mixture's energies. With fewer phases than elements that plane isn't unique, so the other phases' heights depend on its choice.

## The polymorphs against temperature

A polymorph is one ordered structure, or one framework with all its orderings, and states of nearly the same structure count as one. Its free energy is its static energy, with the free energy of its own orderings if it has any, plus harmonic vibrations, which for a framework are interpolated between those of up to three orderings. The symmetry copies of a framework's lowest ordering don't count as entropy in it. Polymorphs don't mix: at each temperature the crystal takes the one of lowest free energy. The harmonic estimate flatters floppy frameworks, above all when hot, and knows nothing of melting. Orderings are worked out for only a few frameworks at most, so any other polymorph has no entropy of mixing, and its free energy is an upper bound.

The polymorphs in order of free energy at 300 K, with the space group (at a tolerance of its own, so it can differ from the other tables') and the volume in Å³/atom of the lowest state, and the energy in meV per atom above the products: static, and then the free energy at 100, 300, 600 and 900 K:
F1, P1, 11.81: +6.5; +3.5, +0.6, -4.6, +4.2 (orderings of one framework)
F2, P1, 12.01: +9.2; +5.6, +2.3, -4.0, +3.9 (orderings of one framework)
F3, P1, 12.59: +12.7; +9.2, +5.9, -0.8, +6.9 (orderings of one framework)
S55, P1, 11.88: +16.5; +14.3, +12.8, +9.4, +20.0
S68, P1, 12.08: +19.3; +16.7, +14.7, +10.5, +20.0 (its lowest state is S64)
S67, P1, 12.04: +19.5; +16.9, +15.2, +11.8, +22.1
S61, P1, 11.94: +17.6; +16.2, +15.3, +12.2, +23.0 (its lowest state is S56)
S87, P1, 12.06: +21.2; +17.9, +15.5, +11.1, +20.8
S90, P1, 12.41: +21.3; +17.8, +15.6, +11.2, +21.0
S119, P1, 12.61: +22.8; +18.8, +16.1, +10.8, +19.6
S91, P1, 11.98: +21.0; +18.9, +17.5, +14.7, +26.1 (its lowest state is S85)
S155, P1, 12.51: +24.6; +20.6, +18.1, +13.0, +22.1
S156, P1, 12.39: +23.9; +20.7, +18.4, +13.6, +22.9 (its lowest state is S144)
S301, P1, 13.58: +31.0; +26.6, +22.1, +14.1, +20.2 (soft modes, so its free energy is rough)
S469, P1, 11.66: +34.8; +31.9, +30.5, +27.4, +38.5
S679, P1, 12.71: +39.6; +36.5, +34.3, +30.0, +40.0 (vibrations borrowed from the most alike state)
S763, P1, 12.52: +41.1; +38.4, +36.4, +32.6, +43.1 (vibrations borrowed from the most alike state)

Would Mn5Co3F26 split into other compounds? At each temperature in K, its lowest polymorph, that polymorph's free energy in meV per atom above the products', so that it splits where this is positive, and the reaction:
0 (static): S1, +6.5; Mn5Co3F26 → 2 MnF4 + 3 MnCoF6
100: F1, +3.5; Mn5Co3F26 → 2 MnF4 + 3 MnCoF6
200: F1, +2.2; Mn5Co3F26 → 2 MnF4 + 3 MnCoF6
300: F1, +0.6; Mn5Co3F26 → 2 MnF4 + 3 MnCoF6
450: F1, -2.0; Mn5Co3F26 → 2 MnF4 + 3 MnCoF6
600: F1, -4.6; Mn5Co3F26 → 3 MnF3 + 2 MnF4 + 3 CoF3
750: F1, -2.6; Mn5Co3F26 → 5 MnF3 + 3 CoF3 + F2 (gas)
900: F2, +3.9; Mn5Co3F26 → 3 CoF3 + 5 MnF3 + F2 (gas)

In this potential, at 100, 200, 300 and 450 K Mn5Co3F26 is within 5 meV/atom of MnCoF6 and MnF4, which is taken as too close to call; at 600 K it is within 5 meV/atom of CoF3, MnF3 and MnF4, which is taken as too close to call; at 750 and 900 K it is within 5 meV/atom of CoF3, MnF3 and F2 gas, which is taken as too close to call. The products are the lowest mixture of the competing phases at each temperature, as ordered harmonic solids or ideal gases at 1 bar. There are no liquids, so a temperature at which a gas appears is rough. They form no solid solutions, which flatters a hot crystal. Nothing here says how fast it would split.

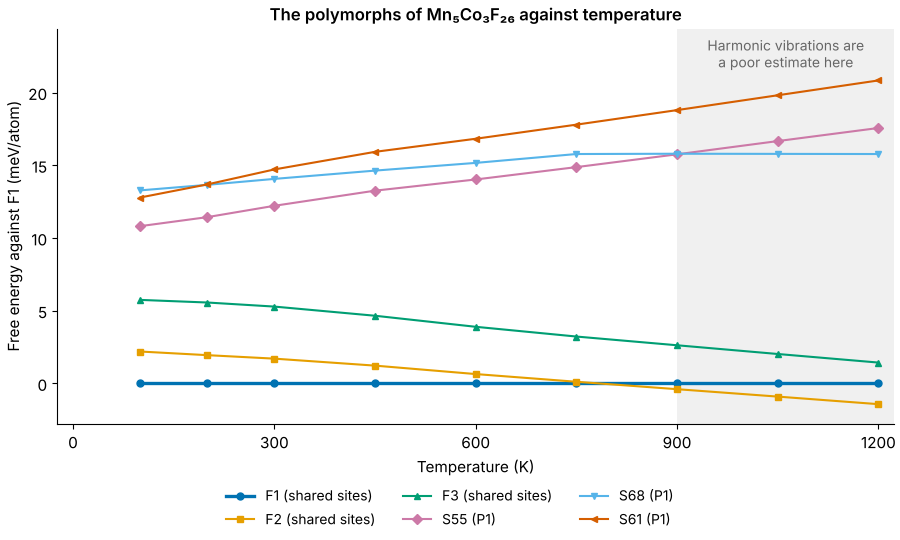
The free energies of the 6 polymorphs that come nearest to the lowest at some temperature up to 900 K, each with harmonic vibrations and any orderings of its own. The lowest is F1 from 100 to 750 K and F2 at 900 K. The next is F2 at 300 K, 1.7 meV/atom higher, and F1 at 900 K, 0.4 meV/atom higher.

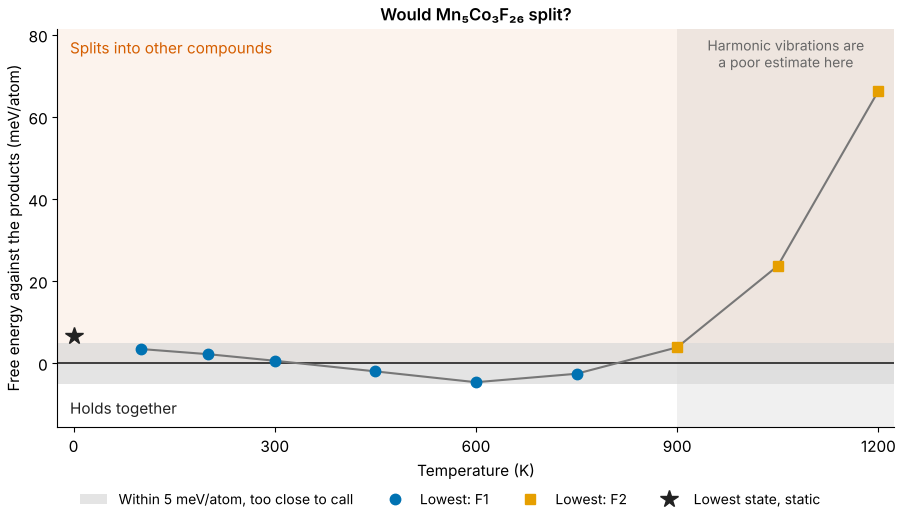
The free energy of the lowest polymorph against the lowest products at each temperature, in the learned potential with harmonic vibrations on both sides. It lies at +0.6 meV/atom at 300 K and +3.9 at 900 K. The products are MnCoF6 and MnF4 at 300 K, and CoF3, MnF3 and F2 gas at 900 K. By 1200 K they are MnF3, CoF3 gas and MnF4 gas. They form no solid solutions, and nothing is allowed to melt.
